# The search for the structures of KEr3Te3Br18Cl4

The nominal charges in KEr3Te3Br18Cl4 are K +1, Er +3, Te +4, Br -1 and Cl -1. A search relaxed 35159 starts, in cells of up to 58 atoms, and found 4278 distinct states, numbered from the lowest. These energies come from a learned interatomic potential, not from DFT, and are for static structures at zero pressure. They are in meV per atom above the lowest state. A structure is given by its space group, its conventional cell in Å and degrees, and one atom of each site, with its Wyckoff position and fractional coordinates. Wave vectors and meshes refer to the primitive cell that was calculated, which isn't always the one printed. An atom's neighbours are those within 1.2 times the distance of its nearest, with each distance scaled by the two atoms' covalent radii, and any within the sum of those radii.

## The course of the search

Of the states, 365 lie within 5 meV/atom of the lowest, 624 within 10, 2484 within 25, 3182 within 50 and 3581 within 100. After the first search, 3 more lineages each began from starts of their own, and then all were merged. Before the merger the first search ended at +6.5 meV/atom, and the others at +10.0, +10.3 and +1.2. No start reached the lowest state directly: it came from changing or reordering another, so a lower state may well exist. Within 50 meV/atom of it, starts reached 3165 states, 2546 of them only once and 97 twice. By the Chao1 estimate about 33059 more in that range were missed.

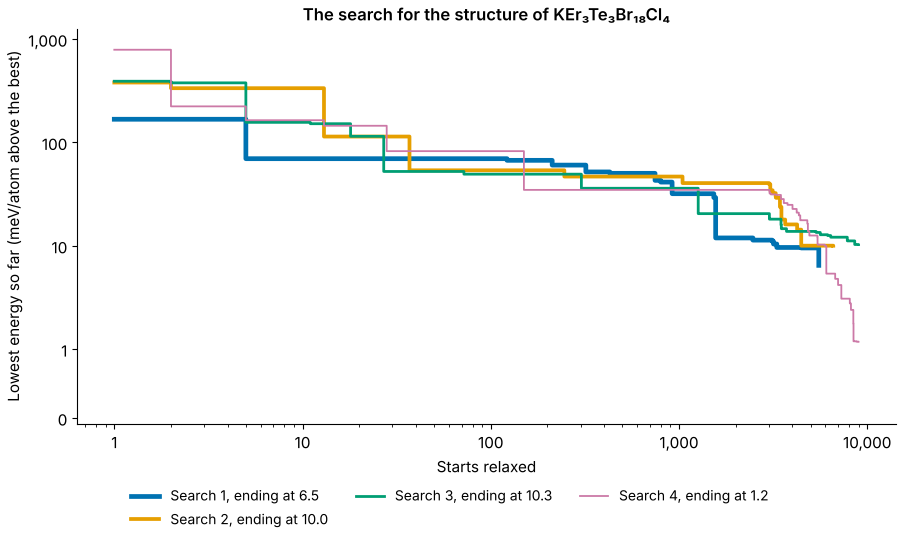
The lowest energy against the number of starts in 4 independent searches, which ended at 6.5, 10.0, 10.3 and 1.2 meV/atom above the lowest state. The first search's last step came from reordering its atoms. They were then merged, and 4,950 more starts, not shown, lowered it by 1.2 meV/atom. The energy axis is linear up to 1 meV/atom and logarithmic above.

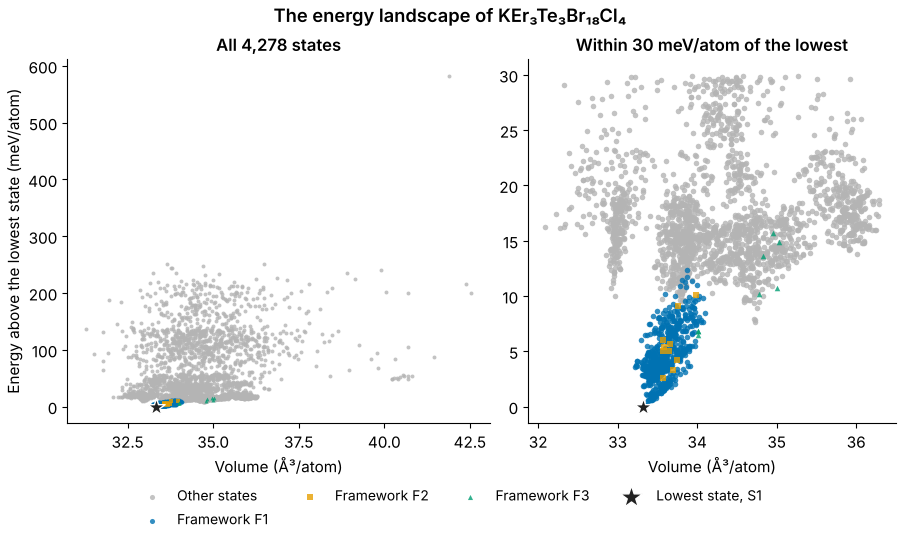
The energy and volume of the 4,278 states that the search relaxed fully, of which 2,672 lie within 30 meV/atom of the lowest. The lowest, S1, has space group P1 and 33.32 Å³/atom. Only the lower starts were followed to the end, so high states are under-counted. A framework's colour marks any state that loosely matches its geometry, in a cell of any size.

## The low-lying structures

S1, with 58 atoms in the cell that was calculated:
P1; a 6.830, b 16.807, c 17.490, α 87.9, β 79.4, γ 78.3
K 0.256 0.519 0.141
K 0.023 0.985 0.641
Er 0.012 0.167 0.166
Er 0.423 0.337 0.667
Er 0.896 0.613 0.434
Er 0.757 0.892 0.934
Er 0.175 0.991 0.006
Er 0.412 0.514 0.506
Te 0.422 0.256 0.267
Te 0.921 0.249 0.767
Te 0.509 0.721 0.241
Te 0.477 0.784 0.741
Te 0.630 0.945 0.485
Te 0.824 0.559 0.985
Br 0.142 0.110 0.773
Br 0.803 0.782 0.185
Br 0.831 0.723 0.685
Br 0.503 0.395 0.274
Br 0.017 0.877 0.795
Br 0.324 0.099 0.240
Br 0.665 0.406 0.741
Br 0.143 0.627 0.295
Br 0.936 0.015 0.154
Br 0.197 0.490 0.654
Br 0.343 0.778 0.619
Br 0.369 0.727 0.119
Br 0.719 0.245 0.900
Br 0.217 0.259 0.400
Br 0.740 0.956 0.342
Br 0.271 0.036 0.473
Br 0.556 0.469 0.973
Br 0.944 0.549 0.842
Br 0.731 0.560 0.166
Br 0.536 0.945 0.666
Br 0.762 0.184 0.317
Br 0.189 0.320 0.817
Br 0.726 0.075 0.512
Br 0.050 0.430 0.013
Br 0.108 0.640 0.999
Br 0.995 0.864 0.499
Br 0.629 0.751 0.413
Br 0.629 0.753 0.913
Br 0.679 0.245 0.109
Br 0.167 0.261 0.609
Br 0.658 0.184 0.696
Br 0.093 0.321 0.197
Br 0.376 0.653 0.786
Br 0.277 0.852 0.286
Br 0.235 0.149 0.018
Br 0.629 0.355 0.519
Cl 0.132 0.467 0.447
Cl 0.848 0.037 0.947
Cl 0.495 0.927 0.066
Cl 0.438 0.971 0.876
Cl 0.657 0.533 0.376
Cl 0.669 0.578 0.566
Cl 0.164 0.654 0.506
Cl 0.066 0.850 0.006
K has 9 Br at 3.19–3.78 Å; Er has 6 Br/Cl at 2.59–2.86 Å; Te has 3 to 6 Br at 2.46–2.97 Å (uncounted ones from 3.03).
Volume 33.32 Å³/atom. Energy 0.0 meV/atom.
By those neighbours, the K polyhedra share corners with one another and form chains; the Er polyhedra share edges with one another and form chains; no two Te share an anion. All the bonds between cations and anions together form sheets.

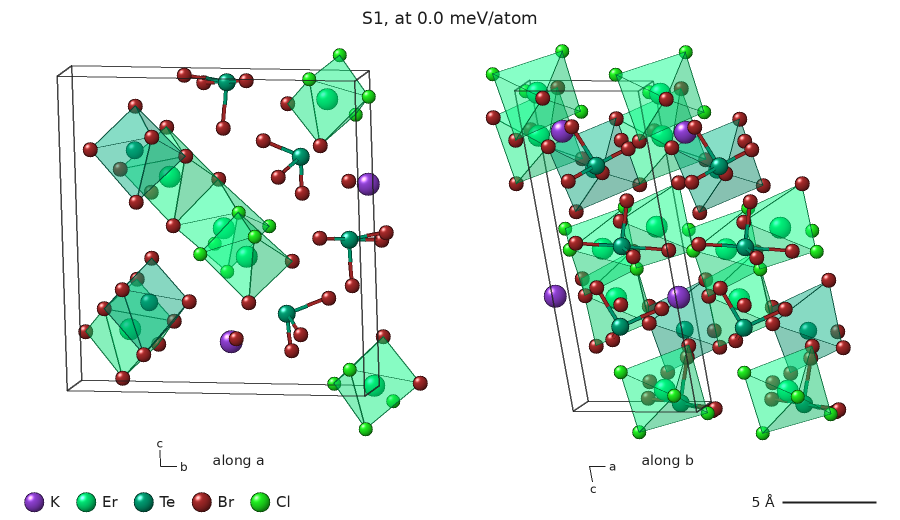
S1, at 0.0 meV/atom, seen along a (left) and along b (right), with its conventional cell outlined. Polyhedra are drawn round Er and Te where four to nine neighbours enclose it, and the bonds of K are left out.

S2, with 58 atoms in the cell that was calculated:
P1; a 6.845, b 16.823, c 17.437, α 87.9, β 79.3, γ 78.4
K 0.223 0.522 0.861
K 0.996 0.988 0.359
Er 0.836 0.173 0.834
Er 0.238 0.341 0.333
Er 0.496 0.613 0.564
Er 0.356 0.894 0.066
Er 0.845 0.996 0.994
Er 0.078 0.515 0.491
Te 0.340 0.260 0.733
Te 0.830 0.252 0.234
Te 0.775 0.719 0.758
Te 0.740 0.787 0.260
Te 0.427 0.947 0.515
Te 0.612 0.563 0.017
Br 0.746 0.113 0.227
Br 0.420 0.779 0.813
Br 0.446 0.727 0.316
Br 0.121 0.399 0.724
Br 0.109 0.879 0.205
Br 0.595 0.104 0.759
Br 0.928 0.409 0.258
Br 0.233 0.625 0.703
Br 0.065 0.022 0.847
Br 0.878 0.782 0.382
Br 0.910 0.726 0.880
Br 0.036 0.248 0.100
Br 0.544 0.262 0.599
Br 0.308 0.957 0.659
Br 0.694 0.038 0.527
Br 0.970 0.472 0.029
Br 0.503 0.553 0.161
Br 0.710 0.560 0.835
Br 0.520 0.948 0.333
Br 0.073 0.188 0.683
Br 0.491 0.324 0.183
Br 0.200 0.077 0.488
Br 0.514 0.433 0.991
Br 0.249 0.644 0.003
Br 0.143 0.866 0.501
Br 0.620 0.751 0.587
Br 0.623 0.756 0.086
Br 0.091 0.251 0.891
Br 0.571 0.266 0.391
Br 0.583 0.932 0.923
Br 0.157 0.187 0.304
Br 0.602 0.326 0.803
Br 0.970 0.655 0.216
Br 0.877 0.850 0.712
Br 0.631 0.155 0.983
Br 0.015 0.356 0.482
Cl 0.408 0.468 0.547
Cl 0.122 0.040 0.056
Cl 0.295 0.487 0.349
Cl 0.597 0.973 0.122
Cl 0.813 0.534 0.622
Cl 0.759 0.580 0.431
Cl 0.188 0.655 0.491
Cl 0.089 0.855 0.992
K has 9 Br at 3.19–3.80 Å; Er has 6 Br/Cl at 2.59–2.86 Å; Te has 3 to 6 Br at 2.46–2.98 Å (uncounted ones from 3.03).
Volume 33.31 Å³/atom. Energy +0.1 meV/atom.
By those neighbours, the K polyhedra share corners with one another and form chains; the Er polyhedra share edges with one another and form chains; no two Te share an anion. All the bonds between cations and anions together form sheets.

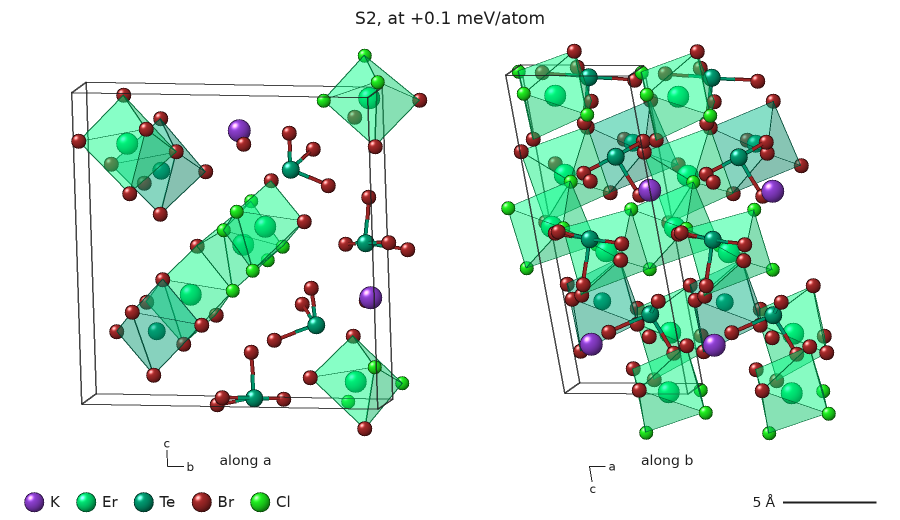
S2, at +0.1 meV/atom, seen along a (left) and along b (right), with its conventional cell outlined. Polyhedra are drawn round Er and Te where four to nine neighbours enclose it, and the bonds of K are left out.

S3, with 58 atoms in the cell that was calculated:
P1; a 6.843, b 16.821, c 17.434, α 88.0, β 79.4, γ 78.5
K 0.256 0.517 0.140
K 0.032 0.984 0.639
Er 0.001 0.168 0.166
Er 0.431 0.336 0.666
Er 0.899 0.611 0.434
Er 0.758 0.893 0.934
Er 0.169 0.994 0.007
Er 0.415 0.513 0.506
Te 0.410 0.256 0.266
Te 0.928 0.248 0.766
Te 0.513 0.717 0.241
Te 0.480 0.784 0.740
Te 0.641 0.944 0.482
Te 0.823 0.559 0.985
Br 0.147 0.109 0.773
Br 0.810 0.776 0.186
Br 0.833 0.724 0.685
Br 0.495 0.394 0.274
Br 0.021 0.878 0.795
Br 0.309 0.100 0.241
Br 0.675 0.404 0.739
Br 0.148 0.624 0.296
Br 0.204 0.488 0.655
Br 0.346 0.778 0.619
Br 0.374 0.722 0.118
Br 0.725 0.246 0.899
Br 0.206 0.259 0.400
Br 0.750 0.954 0.338
Br 0.283 0.034 0.470
Br 0.554 0.469 0.971
Br 0.943 0.550 0.841
Br 0.732 0.556 0.166
Br 0.544 0.945 0.664
Br 0.749 0.183 0.316
Br 0.196 0.320 0.817
Br 0.739 0.073 0.509
Br 0.049 0.430 0.010
Br 0.106 0.641 0.999
Br 0.004 0.863 0.497
Br 0.636 0.750 0.412
Br 0.630 0.755 0.913
Br 0.668 0.245 0.108
Br 0.176 0.258 0.608
Br 0.496 0.930 0.077
Br 0.665 0.182 0.695
Br 0.082 0.322 0.197
Br 0.377 0.654 0.786
Br 0.283 0.848 0.285
Br 0.227 0.154 0.017
Br 0.633 0.354 0.517
Cl 0.132 0.466 0.449
Cl 0.847 0.039 0.946
Cl 0.942 0.023 0.147
Cl 0.438 0.972 0.878
Cl 0.660 0.532 0.376
Cl 0.669 0.577 0.566
Cl 0.167 0.653 0.507
Cl 0.064 0.853 0.009
K has 9 Br at 3.19–3.79 Å; Er has 6 Br/Cl at 2.59–2.85 Å; Te has 3 to 6 Br at 2.46–2.98 Å (uncounted ones from 3.02).
Volume 33.32 Å³/atom. Energy +0.1 meV/atom.
By those neighbours, the K polyhedra share corners with one another and form chains; the Er polyhedra share edges with one another and form chains; no two Te share an anion. All the bonds between cations and anions together form sheets.

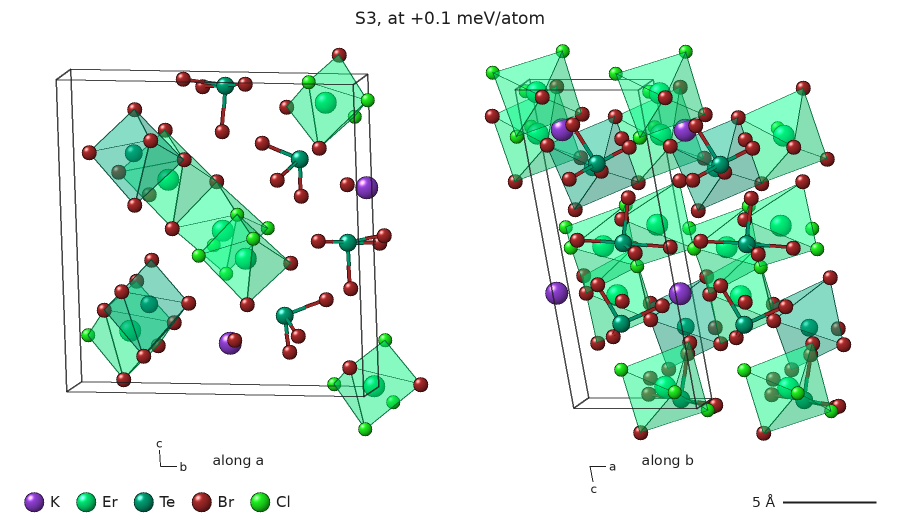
S3, at +0.1 meV/atom, seen along a (left) and along b (right), with its conventional cell outlined. Polyhedra are drawn round Er and Te where four to nine neighbours enclose it, and the bonds of K are left out.

S4, with 58 atoms in the cell that was calculated:
P1; a 6.862, b 16.743, c 17.483, α 87.9, β 78.7, γ 79.0
K 0.602 0.484 0.139
K 0.326 0.019 0.635
Er 0.841 0.832 0.168
Er 0.930 0.663 0.667
Er 0.665 0.391 0.435
Er 0.294 0.108 0.934
Er 0.814 0.006 0.010
Er 0.082 0.489 0.508
Te 0.334 0.745 0.267
Te 0.342 0.752 0.765
Te 0.239 0.286 0.240
Te 0.776 0.215 0.739
Te 0.866 0.057 0.480
Te 0.182 0.442 0.983
Br 0.115 0.890 0.769
Br 0.996 0.227 0.184
Br 0.479 0.275 0.683
Br 0.239 0.606 0.274
Br 0.174 0.122 0.794
Br 0.462 0.901 0.244
Br 0.613 0.594 0.743
Br 0.551 0.379 0.296
Br 0.029 0.223 0.618
Br 0.498 0.280 0.118
Br 0.413 0.759 0.898
Br 0.411 0.741 0.401
Br 0.899 0.048 0.335
Br 0.230 0.966 0.469
Br 0.462 0.533 0.972
Br 0.209 0.450 0.839
Br 0.096 0.446 0.165
Br 0.789 0.054 0.660
Br 0.950 0.817 0.318
Br 0.023 0.680 0.817
Br 0.735 0.928 0.505
Br 0.932 0.572 0.008
Br 0.884 0.361 0.997
Br 0.491 0.139 0.494
Br 0.947 0.252 0.412
Br 0.449 0.246 0.913
Br 0.227 0.758 0.109
Br 0.249 0.736 0.608
Br 0.420 0.071 0.077
Br 0.679 0.022 0.870
Br 0.672 0.817 0.694
Br 0.728 0.678 0.198
Br 0.831 0.345 0.786
Br 0.421 0.155 0.285
Br 0.752 0.845 0.021
Br 0.860 0.648 0.519
Cl 0.420 0.536 0.452
Cl 0.192 0.962 0.949
Cl 0.911 0.979 0.149
Cl 0.137 0.515 0.650
Cl 0.962 0.470 0.378
Cl 0.768 0.424 0.568
Cl 0.327 0.348 0.508
Cl 0.917 0.149 0.008
K has 8 or 9 Br at 3.20–3.76 Å; Er has 6 Br/Cl at 2.58–2.85 Å; Te has 3 to 6 Br at 2.46–2.98 Å (uncounted ones from 3.03).
Volume 33.34 Å³/atom. Energy +0.1 meV/atom.
By those neighbours, the K polyhedra share corners with one another and form chains; the Er polyhedra share edges with one another and form chains; no two Te share an anion. All the bonds between cations and anions together form sheets.

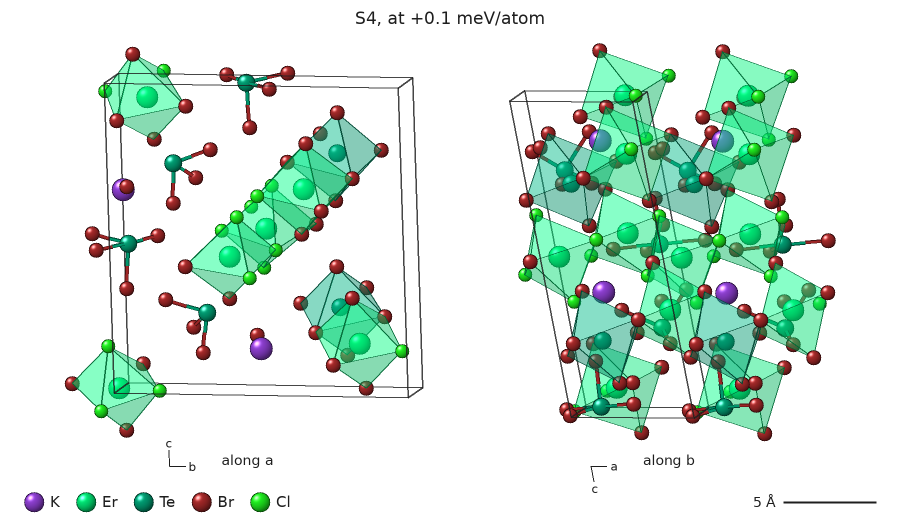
S4, at +0.1 meV/atom, seen along a (left) and along b (right), with its conventional cell outlined. Polyhedra are drawn round Er and Te where four to nine neighbours enclose it, and the bonds of K are left out.

S5, with 58 atoms in the cell that was calculated:
P1; a 6.848, b 16.718, c 17.545, α 87.9, β 78.8, γ 79.0
K 0.255 0.518 0.142
K 0.036 0.981 0.636
Er 0.005 0.165 0.170
Er 0.400 0.337 0.667
Er 0.897 0.613 0.434
Er 0.772 0.893 0.935
Er 0.184 0.992 0.011
Er 0.408 0.513 0.506
Te 0.414 0.255 0.267
Te 0.892 0.248 0.765
Te 0.518 0.720 0.240
Te 0.483 0.786 0.740
Te 0.651 0.944 0.480
Te 0.829 0.558 0.986
Br 0.110 0.109 0.771
Br 0.816 0.779 0.183
Br 0.835 0.725 0.684
Br 0.501 0.394 0.273
Br 0.030 0.880 0.795
Br 0.309 0.097 0.245
Br 0.642 0.405 0.742
Br 0.146 0.627 0.295
Br 0.185 0.491 0.654
Br 0.348 0.777 0.620
Br 0.382 0.724 0.118
Br 0.686 0.241 0.898
Br 0.204 0.260 0.401
Br 0.761 0.954 0.337
Br 0.297 0.035 0.470
Br 0.560 0.466 0.975
Br 0.946 0.549 0.843
Br 0.734 0.557 0.167
Br 0.549 0.946 0.660
Br 0.748 0.183 0.319
Br 0.160 0.320 0.817
Br 0.755 0.074 0.507
Br 0.053 0.428 0.012
Br 0.115 0.640 0.999
Br 0.013 0.862 0.494
Br 0.634 0.751 0.412
Br 0.639 0.755 0.912
Br 0.678 0.239 0.110
Br 0.142 0.262 0.608
Br 0.452 0.980 0.870
Br 0.630 0.183 0.695
Br 0.089 0.320 0.198
Br 0.378 0.656 0.788
Br 0.293 0.852 0.283
Br 0.241 0.152 0.023
Br 0.615 0.354 0.520
Cl 0.129 0.467 0.447
Cl 0.861 0.039 0.953
Cl 0.957 0.017 0.151
Cl 0.505 0.926 0.067
Cl 0.658 0.533 0.377
Cl 0.665 0.577 0.566
Cl 0.165 0.654 0.506
Cl 0.077 0.850 0.008
K has 8 or 9 Br at 3.20–3.74 Å; Er has 6 Br/Cl at 2.59–2.85 Å; Te has 3 to 6 Br at 2.46–2.98 Å (uncounted ones from 3.03).
Volume 33.35 Å³/atom. Energy +0.1 meV/atom.
By those neighbours, the K polyhedra share corners with one another and form chains; the Er polyhedra share edges with one another and form chains; no two Te share an anion. All the bonds between cations and anions together form sheets.

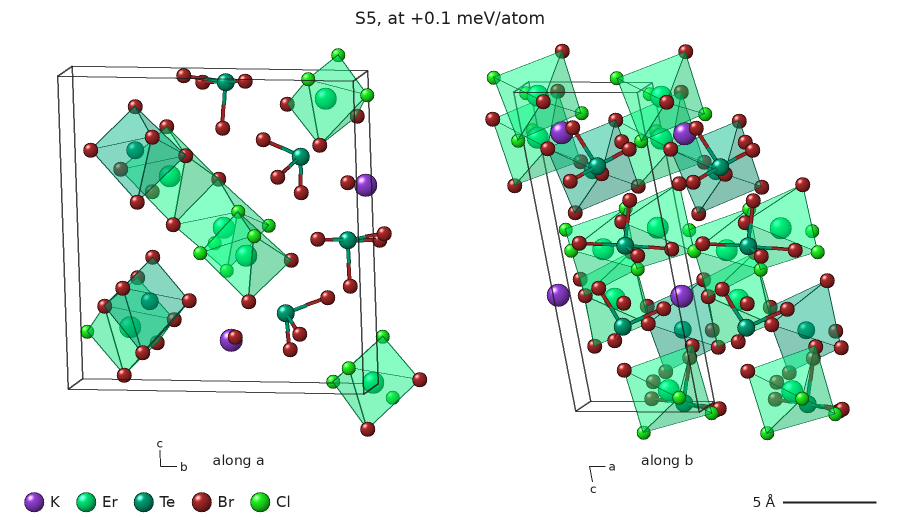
S5, at +0.1 meV/atom, seen along a (left) and along b (right), with its conventional cell outlined. Polyhedra are drawn round Er and Te where four to nine neighbours enclose it, and the bonds of K are left out.

S6, with 58 atoms in the cell that was calculated:
P1; a 6.866, b 16.701, c 17.512, α 87.9, β 79.6, γ 78.2
K 0.597 0.481 0.140
K 0.327 0.017 0.639
Er 0.855 0.837 0.175
Er 0.943 0.661 0.675
Er 0.651 0.390 0.439
Er 0.292 0.108 0.939
Er 0.809 0.009 0.015
Er 0.069 0.489 0.515
Te 0.359 0.746 0.271
Te 0.357 0.752 0.771
Te 0.233 0.285 0.242
Te 0.769 0.213 0.742
Te 0.860 0.055 0.485
Te 0.167 0.443 0.985
Br 0.127 0.891 0.774
Br 0.993 0.225 0.185
Br 0.470 0.273 0.685
Br 0.268 0.607 0.274
Br 0.170 0.119 0.798
Br 0.477 0.904 0.253
Br 0.633 0.593 0.753
Br 0.541 0.378 0.298
Br 0.019 0.220 0.622
Br 0.490 0.278 0.121
Br 0.433 0.761 0.904
Br 0.444 0.737 0.404
Br 0.892 0.048 0.341
Br 0.225 0.962 0.475
Br 0.439 0.536 0.976
Br 0.194 0.450 0.841
Br 0.090 0.447 0.165
Br 0.786 0.051 0.665
Br 0.974 0.818 0.324
Br 0.043 0.680 0.824
Br 0.733 0.925 0.508
Br 0.911 0.573 0.009
Br 0.872 0.361 0.998
Br 0.483 0.137 0.498
Br 0.939 0.252 0.415
Br 0.443 0.246 0.915
Br 0.242 0.766 0.115
Br 0.260 0.732 0.615
Br 0.676 0.019 0.874
Br 0.946 0.479 0.374
Br 0.683 0.817 0.701
Br 0.750 0.681 0.201
Br 0.821 0.344 0.788
Br 0.416 0.153 0.288
Br 0.753 0.847 0.030
Br 0.852 0.650 0.530
Cl 0.402 0.535 0.457
Cl 0.189 0.962 0.957
Cl 0.906 0.986 0.154
Cl 0.144 0.511 0.654
Cl 0.433 0.074 0.070
Cl 0.759 0.423 0.570
Cl 0.317 0.347 0.510
Cl 0.915 0.151 0.010
K has 8 Br at 3.21–3.65 Å; Er has 6 Br/Cl at 2.59–2.85 Å; Te has 3 to 6 Br at 2.46–2.98 Å (uncounted ones from 3.04).
Volume 33.33 Å³/atom. Energy +0.2 meV/atom.
By those neighbours, the K polyhedra share corners with one another and form chains; the Er polyhedra share edges with one another and form chains; no two Te share an anion. All the bonds between cations and anions together form sheets.

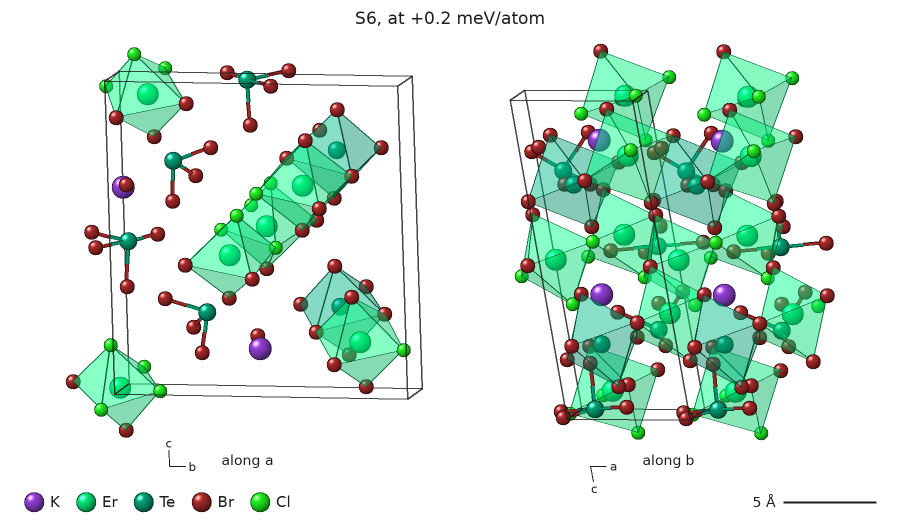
S6, at +0.2 meV/atom, seen along a (left) and along b (right), with its conventional cell outlined. Polyhedra are drawn round Er and Te where four to nine neighbours enclose it, and the bonds of K are left out.

S7, with 58 atoms in the cell that was calculated:
P1; a 6.873, b 16.718, c 17.499, α 87.8, β 79.7, γ 78.2
K 0.595 0.481 0.139
K 0.328 0.017 0.639
Er 0.845 0.840 0.175
Er 0.958 0.664 0.674
Er 0.652 0.390 0.438
Er 0.288 0.105 0.939
Er 0.803 0.009 0.017
Er 0.076 0.491 0.514
Te 0.351 0.748 0.270
Te 0.374 0.752 0.771
Te 0.232 0.285 0.242
Te 0.768 0.209 0.743
Te 0.859 0.055 0.486
Te 0.165 0.443 0.985
Br 0.140 0.891 0.776
Br 0.992 0.225 0.185
Br 0.468 0.269 0.687
Br 0.260 0.608 0.272
Br 0.167 0.115 0.799
Br 0.467 0.906 0.253
Br 0.650 0.595 0.753
Br 0.542 0.377 0.298
Br 0.018 0.217 0.622
Br 0.488 0.277 0.121
Br 0.450 0.762 0.904
Br 0.438 0.738 0.402
Br 0.892 0.049 0.342
Br 0.223 0.962 0.475
Br 0.437 0.536 0.974
Br 0.191 0.449 0.841
Br 0.088 0.447 0.164
Br 0.786 0.048 0.665
Br 0.966 0.818 0.324
Br 0.062 0.679 0.823
Br 0.732 0.926 0.508
Br 0.909 0.572 0.007
Br 0.870 0.360 0.998
Br 0.483 0.138 0.498
Br 0.940 0.252 0.416
Br 0.439 0.243 0.914
Br 0.232 0.769 0.114
Br 0.275 0.735 0.615
Br 0.671 0.014 0.876
Br 0.949 0.478 0.375
Br 0.747 0.427 0.580
Br 0.698 0.818 0.702
Br 0.741 0.684 0.198
Br 0.821 0.340 0.790
Br 0.414 0.153 0.288
Br 0.866 0.654 0.529
Cl 0.407 0.536 0.452
Cl 0.182 0.960 0.961
Cl 0.898 0.989 0.157
Cl 0.160 0.515 0.652
Cl 0.427 0.074 0.072
Cl 0.747 0.857 0.038
Cl 0.317 0.348 0.510
Cl 0.911 0.150 0.009
K has 8 Br at 3.20–3.66 Å; Er has 6 Br/Cl at 2.58–2.85 Å; Te has 3 to 6 Br at 2.46–2.98 Å (uncounted ones from 3.03).
Volume 33.39 Å³/atom. Energy +0.5 meV/atom.
By those neighbours, the K polyhedra share corners with one another and form chains; the Er polyhedra share edges with one another and form chains; no two Te share an anion. All the bonds between cations and anions together form sheets.

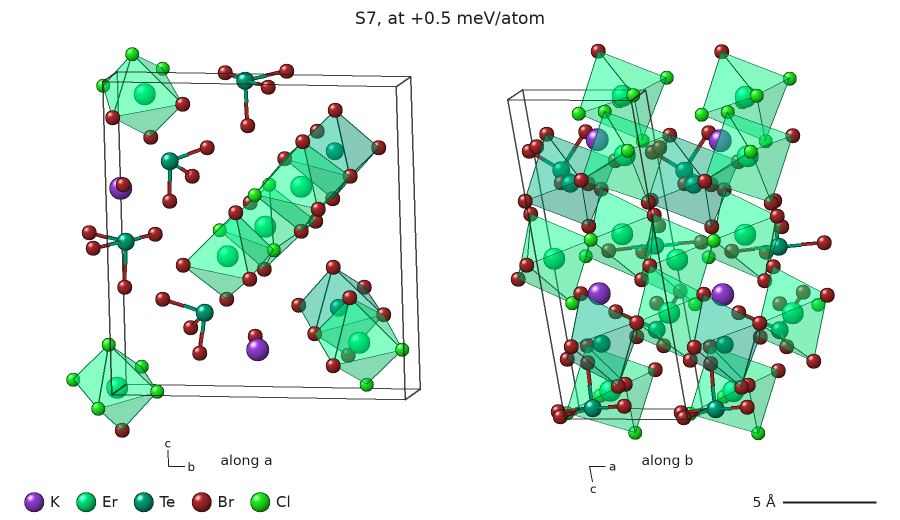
S7, at +0.5 meV/atom, seen along a (left) and along b (right), with its conventional cell outlined. Polyhedra are drawn round Er and Te where four to nine neighbours enclose it, and the bonds of K are left out.

S8, with 58 atoms in the cell that was calculated:
P1; a 6.848, b 16.854, c 17.396, α 87.9, β 79.7, γ 79.0
K 0.247 0.519 0.146
K 0.030 0.983 0.638
Er 0.034 0.164 0.163
Er 0.428 0.336 0.667
Er 0.882 0.616 0.435
Er 0.754 0.893 0.934
Er 0.176 0.991 0.006
Er 0.402 0.515 0.508
Te 0.449 0.251 0.264
Te 0.926 0.248 0.766
Te 0.503 0.723 0.241
Te 0.472 0.785 0.742
Te 0.638 0.943 0.482
Te 0.813 0.559 0.988
Br 0.141 0.109 0.774
Br 0.799 0.782 0.184
Br 0.822 0.724 0.687
Br 0.529 0.390 0.273
Br 0.016 0.879 0.796
Br 0.345 0.095 0.236
Br 0.675 0.404 0.740
Br 0.129 0.633 0.297
Br 0.114 0.460 0.444
Br 0.199 0.488 0.657
Br 0.335 0.779 0.620
Br 0.364 0.726 0.118
Br 0.724 0.244 0.899
Br 0.249 0.250 0.399
Br 0.748 0.955 0.338
Br 0.281 0.032 0.469
Br 0.542 0.468 0.977
Br 0.932 0.547 0.844
Br 0.719 0.561 0.169
Br 0.541 0.944 0.664
Br 0.787 0.179 0.314
Br 0.196 0.319 0.818
Br 0.736 0.072 0.510
Br 0.034 0.430 0.016
Br 0.099 0.640 0.002
Br 0.998 0.862 0.497
Br 0.619 0.755 0.414
Br 0.627 0.754 0.913
Br 0.701 0.242 0.107
Br 0.172 0.259 0.608
Br 0.661 0.183 0.695
Br 0.120 0.317 0.195
Br 0.365 0.656 0.788
Br 0.279 0.854 0.283
Br 0.248 0.148 0.014
Br 0.626 0.358 0.518
Cl 0.847 0.037 0.949
Cl 0.964 0.020 0.148
Cl 0.493 0.926 0.066
Cl 0.438 0.970 0.876
Cl 0.635 0.540 0.377
Cl 0.657 0.581 0.568
Cl 0.151 0.653 0.510
Cl 0.060 0.851 0.008
K has 8 or 9 Br at 3.19–3.72 Å; Er has 6 Br/Cl at 2.59–2.86 Å; Te has 3 to 6 Br at 2.46–2.98 Å (uncounted ones from 3.04).
Volume 33.43 Å³/atom. Energy +0.6 meV/atom.
By those neighbours, the K polyhedra share corners with one another and form chains; the Er polyhedra share edges with one another and form chains; no two Te share an anion. All the bonds between cations and anions together form sheets.

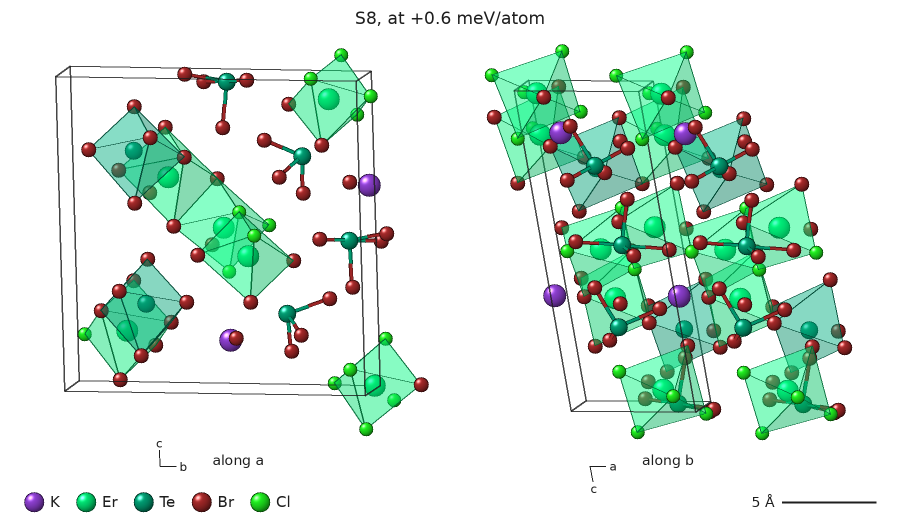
S8, at +0.6 meV/atom, seen along a (left) and along b (right), with its conventional cell outlined. Polyhedra are drawn round Er and Te where four to nine neighbours enclose it, and the bonds of K are left out.

S9, with 58 atoms in the cell that was calculated:
P1; a 6.852, b 16.720, c 17.527, α 88.0, β 79.0, γ 79.4
K 0.603 0.483 0.145
K 0.320 0.019 0.638
Er 0.823 0.840 0.175
Er 0.954 0.666 0.671
Er 0.669 0.389 0.436
Er 0.289 0.104 0.938
Er 0.797 0.009 0.016
Er 0.093 0.490 0.509
Te 0.320 0.748 0.270
Te 0.368 0.754 0.769
Te 0.239 0.281 0.242
Te 0.773 0.211 0.743
Te 0.858 0.057 0.484
Te 0.182 0.443 0.990
Br 0.141 0.892 0.776
Br 0.996 0.222 0.186
Br 0.475 0.272 0.688
Br 0.227 0.609 0.273
Br 0.168 0.116 0.799
Br 0.445 0.906 0.252
Br 0.638 0.597 0.748
Br 0.558 0.373 0.297
Br 0.180 0.512 0.656
Br 0.026 0.219 0.623
Br 0.494 0.277 0.120
Br 0.443 0.762 0.902
Br 0.401 0.741 0.403
Br 0.892 0.048 0.341
Br 0.219 0.964 0.474
Br 0.462 0.536 0.979
Br 0.210 0.450 0.846
Br 0.096 0.444 0.170
Br 0.781 0.051 0.664
Br 0.937 0.819 0.323
Br 0.050 0.681 0.821
Br 0.723 0.928 0.508
Br 0.934 0.573 0.014
Br 0.883 0.362 0.002
Br 0.485 0.139 0.497
Br 0.951 0.250 0.415
Br 0.447 0.242 0.914
Br 0.208 0.768 0.114
Br 0.272 0.741 0.612
Br 0.671 0.014 0.875
Br 0.759 0.426 0.579
Br 0.699 0.819 0.699
Br 0.712 0.685 0.198
Br 0.835 0.341 0.791
Br 0.419 0.150 0.285
Br 0.881 0.650 0.524
Cl 0.430 0.534 0.446
Cl 0.176 0.960 0.960
Cl 0.887 0.989 0.157
Cl 0.423 0.075 0.071
Cl 0.967 0.469 0.381
Cl 0.731 0.858 0.037
Cl 0.329 0.348 0.509
Cl 0.913 0.150 0.009
K has 8 or 9 Br at 3.19–3.77 Å; Er has 6 Br/Cl at 2.59–2.85 Å; Te has 3 to 6 Br at 2.46–2.98 Å (uncounted ones from 3.03).
Volume 33.41 Å³/atom. Energy +0.6 meV/atom.
By those neighbours, the K polyhedra share corners with one another and form chains; the Er polyhedra share edges with one another and form chains; no two Te share an anion. All the bonds between cations and anions together form sheets.

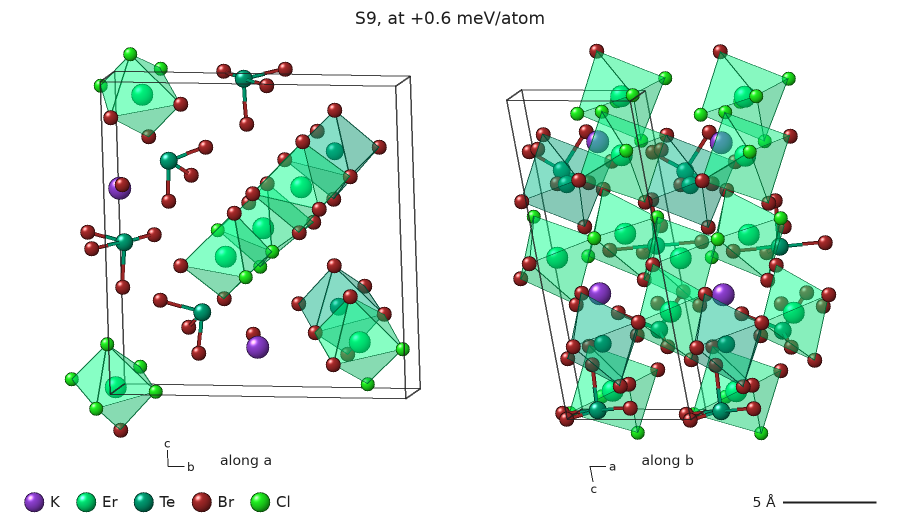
S9, at +0.6 meV/atom, seen along a (left) and along b (right), with its conventional cell outlined. Polyhedra are drawn round Er and Te where four to nine neighbours enclose it, and the bonds of K are left out.

S10, with 58 atoms in the cell that was calculated:
P1; a 6.849, b 16.854, c 17.403, α 87.7, β 79.6, γ 78.8
K 0.251 0.520 0.144
K 0.022 0.985 0.639
Er 0.029 0.167 0.163
Er 0.425 0.338 0.667
Er 0.882 0.615 0.436
Er 0.754 0.892 0.933
Er 0.176 0.990 0.004
Er 0.402 0.514 0.510
Te 0.444 0.253 0.265
Te 0.923 0.249 0.766
Te 0.502 0.722 0.241
Te 0.471 0.785 0.741
Te 0.630 0.944 0.484
Te 0.819 0.559 0.985
Br 0.142 0.111 0.773
Br 0.797 0.782 0.185
Br 0.822 0.725 0.686
Br 0.521 0.392 0.275
Br 0.014 0.878 0.795
Br 0.342 0.097 0.236
Br 0.671 0.406 0.741
Br 0.131 0.631 0.298
Br 0.113 0.459 0.448
Br 0.943 0.016 0.153
Br 0.335 0.779 0.619
Br 0.361 0.727 0.119
Br 0.723 0.244 0.900
Br 0.243 0.250 0.399
Br 0.741 0.955 0.340
Br 0.272 0.032 0.470
Br 0.548 0.469 0.975
Br 0.938 0.548 0.841
Br 0.722 0.562 0.167
Br 0.535 0.945 0.666
Br 0.782 0.182 0.315
Br 0.192 0.321 0.817
Br 0.727 0.073 0.511
Br 0.041 0.431 0.015
Br 0.104 0.640 0.999
Br 0.991 0.862 0.499
Br 0.619 0.754 0.414
Br 0.626 0.753 0.913
Br 0.697 0.246 0.107
Br 0.167 0.263 0.608
Br 0.658 0.185 0.695
Br 0.114 0.319 0.195
Br 0.368 0.655 0.787
Br 0.276 0.853 0.285
Br 0.243 0.148 0.014
Br 0.628 0.357 0.518
Cl 0.848 0.037 0.946
Cl 0.221 0.483 0.652
Cl 0.493 0.927 0.065
Cl 0.438 0.970 0.874
Cl 0.636 0.539 0.379
Cl 0.656 0.581 0.569
Cl 0.149 0.652 0.512
Cl 0.063 0.850 0.006
K has 8 or 9 Br at 3.19–3.73 Å (uncounted ones from 3.82); Er has 6 Br/Cl at 2.59–2.86 Å; Te has 3 to 6 Br at 2.46–2.97 Å (uncounted ones from 3.03).
Volume 33.42 Å³/atom. Energy +0.6 meV/atom.
By those neighbours, the K polyhedra share corners with one another and form chains; the Er polyhedra share edges with one another and form chains; no two Te share an anion. All the bonds between cations and anions together form sheets.

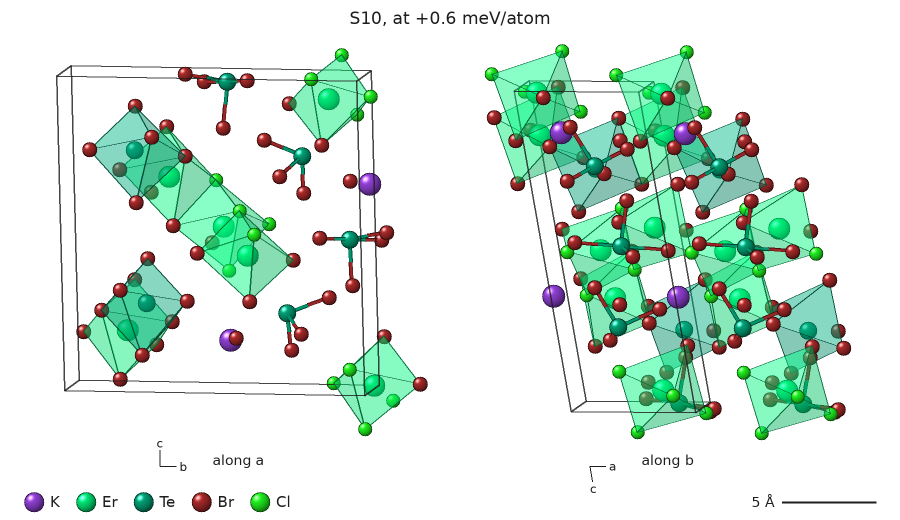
S10, at +0.6 meV/atom, seen along a (left) and along b (right), with its conventional cell outlined. Polyhedra are drawn round Er and Te where four to nine neighbours enclose it, and the bonds of K are left out.

S11, with 58 atoms in the cell that was calculated:
P1; a 6.873, b 16.694, c 17.502, α 87.8, β 79.8, γ 78.5
K 0.602 0.487 0.141
K 0.328 0.021 0.639
Er 0.868 0.843 0.177
Er 0.954 0.665 0.677
Er 0.654 0.396 0.440
Er 0.294 0.109 0.938
Er 0.814 0.011 0.018
Er 0.076 0.493 0.516
Te 0.372 0.752 0.272
Te 0.371 0.756 0.772
Te 0.234 0.293 0.243
Te 0.772 0.215 0.743
Te 0.859 0.059 0.486
Te 0.171 0.448 0.987
Br 0.140 0.894 0.775
Br 0.991 0.233 0.187
Br 0.473 0.276 0.686
Br 0.278 0.613 0.275
Br 0.172 0.122 0.798
Br 0.492 0.910 0.256
Br 0.643 0.597 0.755
Br 0.542 0.385 0.300
Br 0.019 0.224 0.622
Br 0.489 0.285 0.123
Br 0.449 0.766 0.904
Br 0.460 0.741 0.405
Br 0.891 0.054 0.342
Br 0.221 0.966 0.476
Br 0.444 0.541 0.977
Br 0.200 0.453 0.843
Br 0.092 0.454 0.166
Br 0.786 0.053 0.666
Br 0.989 0.823 0.325
Br 0.058 0.683 0.825
Br 0.729 0.929 0.508
Br 0.916 0.577 0.008
Br 0.876 0.365 0.000
Br 0.484 0.142 0.499
Br 0.940 0.258 0.416
Br 0.448 0.247 0.915
Br 0.254 0.773 0.116
Br 0.272 0.735 0.616
Br 0.422 0.076 0.082
Br 0.677 0.018 0.878
Br 0.950 0.485 0.376
Br 0.697 0.820 0.701
Br 0.761 0.687 0.201
Br 0.828 0.346 0.790
Br 0.415 0.161 0.290
Br 0.862 0.655 0.531
Cl 0.408 0.541 0.459
Cl 0.189 0.964 0.957
Cl 0.921 0.992 0.156
Cl 0.151 0.516 0.656
Cl 0.765 0.428 0.572
Cl 0.766 0.858 0.040
Cl 0.321 0.351 0.511
Cl 0.919 0.154 0.009
K has 8 Br at 3.20–3.65 Å; Er has 6 Br/Cl at 2.58–2.85 Å; Te has 3 to 6 Br at 2.46–2.98 Å (uncounted ones from 3.04).
Volume 33.39 Å³/atom. Energy +0.6 meV/atom.
By those neighbours, the K polyhedra share corners with one another and form chains; the Er polyhedra share edges with one another and form chains; no two Te share an anion. All the bonds between cations and anions together form sheets.

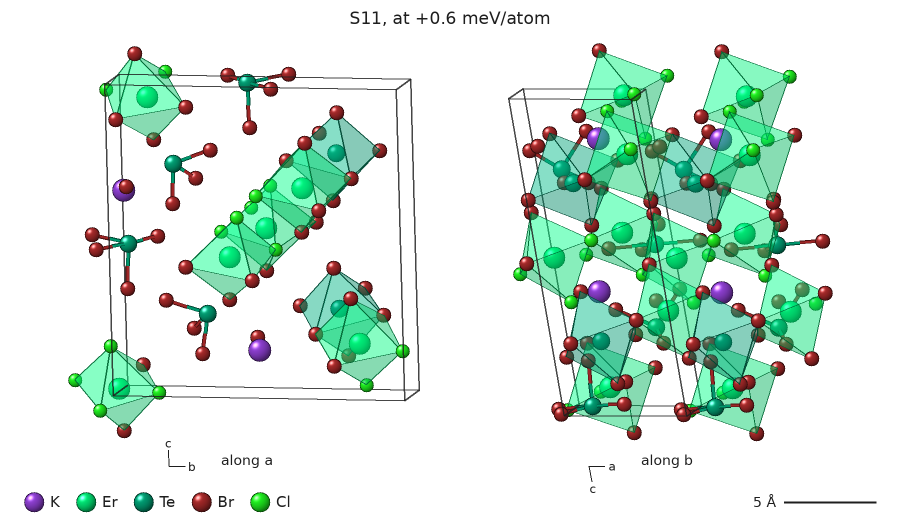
S11, at +0.6 meV/atom, seen along a (left) and along b (right), with its conventional cell outlined. Polyhedra are drawn round Er and Te where four to nine neighbours enclose it, and the bonds of K are left out.

S12, with 58 atoms in the cell that was calculated:
P1; a 6.837, b 16.768, c 17.548, α 87.7, β 78.9, γ 78.8
K 0.605 0.482 0.144
K 0.341 0.023 0.642
Er 0.821 0.835 0.170
Er 0.936 0.661 0.668
Er 0.675 0.386 0.434
Er 0.289 0.107 0.928
Er 0.799 0.010 0.008
Er 0.090 0.485 0.507
Te 0.315 0.745 0.268
Te 0.346 0.751 0.765
Te 0.248 0.278 0.240
Te 0.789 0.213 0.743
Te 0.883 0.056 0.483
Te 0.188 0.443 0.988
Br 0.121 0.890 0.767
Br 0.004 0.219 0.184
Br 0.492 0.273 0.686
Br 0.225 0.606 0.274
Br 0.440 0.903 0.246
Br 0.620 0.593 0.745
Br 0.562 0.370 0.296
Br 0.900 0.990 0.154
Br 0.166 0.507 0.654
Br 0.045 0.222 0.623
Br 0.503 0.273 0.118
Br 0.418 0.760 0.898
Br 0.392 0.740 0.401
Br 0.917 0.045 0.340
Br 0.248 0.965 0.475
Br 0.466 0.535 0.977
Br 0.212 0.453 0.845
Br 0.104 0.442 0.168
Br 0.805 0.054 0.663
Br 0.928 0.816 0.320
Br 0.026 0.680 0.817
Br 0.753 0.927 0.510
Br 0.936 0.572 0.014
Br 0.890 0.361 0.002
Br 0.507 0.138 0.496
Br 0.964 0.249 0.412
Br 0.447 0.244 0.908
Br 0.207 0.760 0.111
Br 0.254 0.734 0.608
Br 0.675 0.018 0.866
Br 0.678 0.815 0.694
Br 0.710 0.681 0.198
Br 0.845 0.342 0.792
Br 0.432 0.146 0.283
Br 0.730 0.850 0.024
Br 0.866 0.644 0.521
Cl 0.180 0.118 0.795
Cl 0.428 0.531 0.446
Cl 0.180 0.962 0.948
Cl 0.422 0.075 0.061
Cl 0.969 0.467 0.377
Cl 0.775 0.420 0.566
Cl 0.336 0.345 0.508
Cl 0.911 0.151 0.000
K has 8 or 9 Br/Cl at 3.09–3.76 Å; Er has 6 Br/Cl at 2.56–2.85 Å; Te has 3 to 6 Br at 2.45–2.98 Å (uncounted ones from 3.03).
Volume 33.38 Å³/atom. Energy +0.6 meV/atom.
By those neighbours, the K polyhedra share corners with one another and form chains; the Er polyhedra share edges with one another and form chains; no two Te share an anion. All the bonds between cations and anions together form sheets.

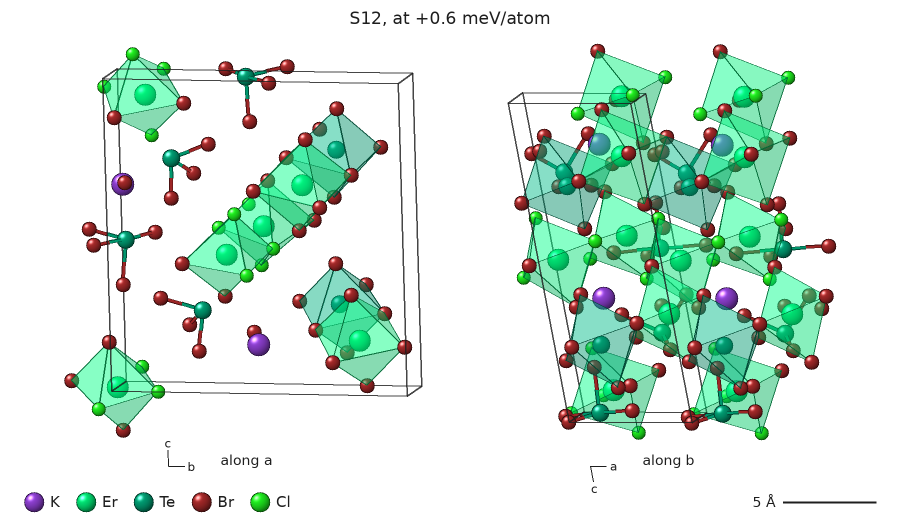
S12, at +0.6 meV/atom, seen along a (left) and along b (right), with its conventional cell outlined. Polyhedra are drawn round Er and Te where four to nine neighbours enclose it, and the bonds of K are left out.

S13, with 58 atoms in the cell that was calculated:
P1; a 6.862, b 16.899, c 17.323, α 87.7, β 79.6, γ 78.8
K 0.228 0.521 0.862
K 0.999 0.987 0.355
Er 0.835 0.171 0.834
Er 0.213 0.341 0.337
Er 0.499 0.612 0.564
Er 0.371 0.891 0.064
Er 0.856 0.995 0.990
Er 0.077 0.515 0.493
Te 0.338 0.259 0.734
Te 0.797 0.255 0.235
Te 0.784 0.718 0.757
Te 0.749 0.785 0.259
Te 0.432 0.947 0.514
Te 0.619 0.564 0.019
Br 0.719 0.117 0.225
Br 0.432 0.777 0.812
Br 0.454 0.726 0.316
Br 0.120 0.397 0.725
Br 0.123 0.874 0.202
Br 0.591 0.104 0.759
Br 0.899 0.411 0.265
Br 0.238 0.624 0.703
Br 0.140 0.048 0.057
Br 0.888 0.781 0.381
Br 0.920 0.724 0.880
Br 0.997 0.258 0.101
Br 0.539 0.263 0.600
Br 0.315 0.958 0.659
Br 0.702 0.037 0.525
Br 0.975 0.477 0.033
Br 0.506 0.554 0.163
Br 0.717 0.559 0.835
Br 0.528 0.945 0.332
Br 0.070 0.187 0.682
Br 0.459 0.327 0.185
Br 0.210 0.075 0.485
Br 0.521 0.435 0.992
Br 0.259 0.645 0.002
Br 0.148 0.867 0.500
Br 0.622 0.752 0.586
Br 0.634 0.753 0.085
Br 0.092 0.248 0.892
Br 0.544 0.263 0.393
Br 0.594 0.929 0.920
Br 0.126 0.189 0.305
Br 0.602 0.324 0.804
Br 0.974 0.654 0.216
Br 0.888 0.847 0.711
Br 0.632 0.152 0.983
Br 0.002 0.358 0.487
Cl 0.409 0.468 0.548
Cl 0.043 0.028 0.849
Cl 0.284 0.485 0.350
Cl 0.621 0.966 0.120
Cl 0.815 0.535 0.624
Cl 0.761 0.580 0.432
Cl 0.192 0.655 0.490
Cl 0.104 0.856 0.986
K has 8 or 9 Br at 3.19–3.72 Å; Er has 6 Br/Cl at 2.59–2.85 Å; Te has 3 to 6 Br at 2.46–2.98 Å (uncounted ones from 3.03).
Volume 33.42 Å³/atom. Energy +0.7 meV/atom.
By those neighbours, the K polyhedra share corners with one another and form chains; the Er polyhedra share edges with one another and form chains; no two Te share an anion. All the bonds between cations and anions together form sheets.

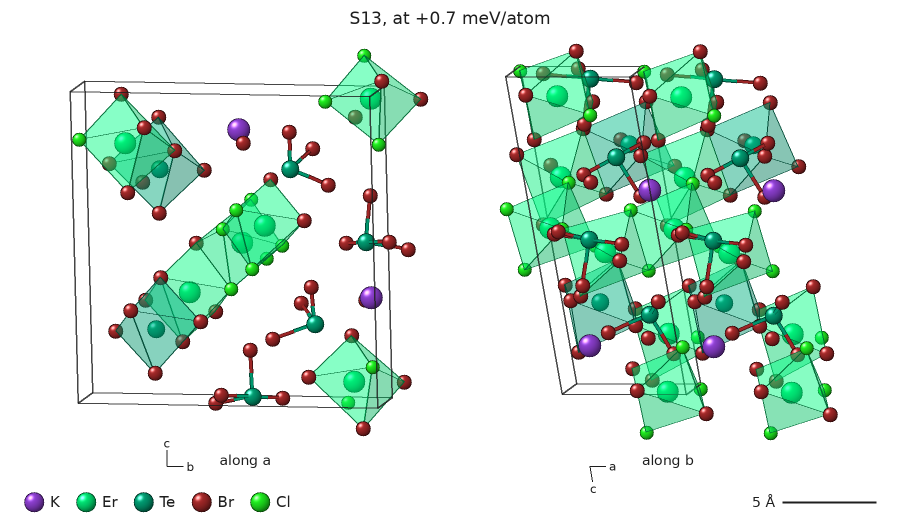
S13, at +0.7 meV/atom, seen along a (left) and along b (right), with its conventional cell outlined. Polyhedra are drawn round Er and Te where four to nine neighbours enclose it, and the bonds of K are left out.

S14, with 58 atoms in the cell that was calculated:
P1; a 6.856, b 16.662, c 17.579, α 87.9, β 79.7, γ 78.7
K 0.601 0.480 0.139
K 0.320 0.016 0.636
Er 0.849 0.840 0.174
Er 0.945 0.661 0.672
Er 0.651 0.387 0.435
Er 0.288 0.103 0.935
Er 0.800 0.007 0.014
Er 0.072 0.486 0.510
Te 0.354 0.747 0.268
Te 0.362 0.751 0.768
Te 0.232 0.282 0.239
Te 0.767 0.210 0.740
Te 0.853 0.053 0.483
Te 0.172 0.442 0.986
Br 0.132 0.890 0.773
Br 0.990 0.222 0.183
Br 0.468 0.272 0.684
Br 0.262 0.607 0.269
Br 0.473 0.906 0.253
Br 0.634 0.593 0.749
Br 0.543 0.374 0.295
Br 0.167 0.505 0.656
Br 0.016 0.219 0.620
Br 0.487 0.275 0.118
Br 0.441 0.759 0.900
Br 0.442 0.735 0.400
Br 0.885 0.046 0.340
Br 0.215 0.960 0.473
Br 0.446 0.535 0.975
Br 0.198 0.448 0.843
Br 0.092 0.445 0.164
Br 0.779 0.049 0.662
Br 0.971 0.817 0.322
Br 0.046 0.678 0.820
Br 0.722 0.923 0.506
Br 0.919 0.571 0.008
Br 0.875 0.359 0.998
Br 0.478 0.135 0.495
Br 0.938 0.249 0.412
Br 0.444 0.241 0.911
Br 0.235 0.770 0.113
Br 0.261 0.734 0.612
Br 0.669 0.011 0.874
Br 0.166 0.115 0.796
Br 0.947 0.476 0.371
Br 0.688 0.816 0.698
Br 0.744 0.683 0.197
Br 0.824 0.341 0.787
Br 0.412 0.150 0.285
Br 0.858 0.648 0.527
Cl 0.911 0.149 0.005
Cl 0.405 0.533 0.451
Cl 0.178 0.958 0.957
Cl 0.900 0.990 0.153
Cl 0.759 0.421 0.566
Cl 0.746 0.855 0.038
Cl 0.315 0.344 0.505
Cl 0.425 0.073 0.068
K has 8 Br at 3.20–3.69 Å; Er has 6 Br/Cl at 2.59–2.85 Å; Te has 3 to 6 Br at 2.46–2.98 Å (uncounted ones from 3.04).
Volume 33.41 Å³/atom. Energy +0.7 meV/atom.
By those neighbours, the K polyhedra share corners with one another and form chains; the Er polyhedra share edges with one another and form chains; no two Te share an anion. All the bonds between cations and anions together form sheets.

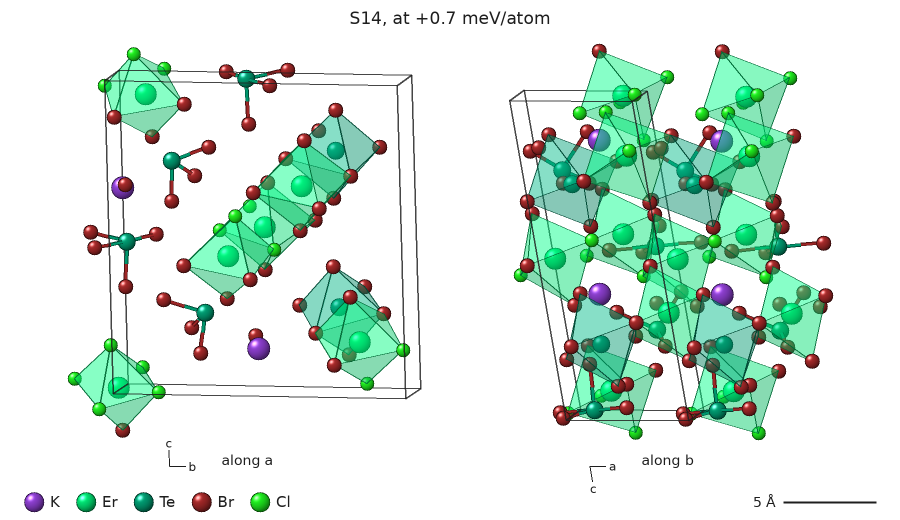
S14, at +0.7 meV/atom, seen along a (left) and along b (right), with its conventional cell outlined. Polyhedra are drawn round Er and Te where four to nine neighbours enclose it, and the bonds of K are left out.

S15, with 58 atoms in the cell that was calculated:
P1; a 6.839, b 16.716, c 17.614, α 87.9, β 78.9, γ 79.1
K 0.605 0.481 0.144
K 0.331 0.018 0.639
Er 0.822 0.836 0.172
Er 0.943 0.662 0.670
Er 0.670 0.388 0.435
Er 0.292 0.106 0.936
Er 0.802 0.009 0.013
Er 0.087 0.486 0.508
Te 0.316 0.746 0.269
Te 0.355 0.751 0.767
Te 0.244 0.280 0.242
Te 0.777 0.214 0.742
Te 0.871 0.055 0.486
Te 0.186 0.442 0.988
Br 0.128 0.890 0.772
Br 0.002 0.220 0.186
Br 0.479 0.275 0.686
Br 0.227 0.606 0.274
Br 0.174 0.119 0.796
Br 0.442 0.904 0.248
Br 0.626 0.594 0.746
Br 0.560 0.373 0.297
Br 0.904 0.991 0.159
Br 0.168 0.507 0.655
Br 0.030 0.222 0.622
Br 0.502 0.274 0.121
Br 0.428 0.759 0.900
Br 0.396 0.740 0.401
Br 0.903 0.046 0.343
Br 0.236 0.964 0.475
Br 0.466 0.534 0.978
Br 0.212 0.450 0.846
Br 0.101 0.442 0.169
Br 0.791 0.053 0.665
Br 0.931 0.816 0.321
Br 0.035 0.679 0.819
Br 0.741 0.926 0.511
Br 0.936 0.571 0.014
Br 0.887 0.360 0.001
Br 0.496 0.137 0.498
Br 0.955 0.250 0.414
Br 0.451 0.243 0.913
Br 0.208 0.762 0.112
Br 0.261 0.736 0.611
Br 0.675 0.016 0.873
Br 0.687 0.816 0.697
Br 0.710 0.682 0.197
Br 0.835 0.344 0.789
Br 0.426 0.148 0.286
Br 0.869 0.646 0.524
Cl 0.425 0.533 0.448
Cl 0.182 0.961 0.954
Cl 0.426 0.074 0.068
Cl 0.966 0.468 0.379
Cl 0.770 0.422 0.567
Cl 0.736 0.858 0.035
Cl 0.331 0.345 0.507
Cl 0.914 0.150 0.006
K has 8 or 9 Br at 3.19–3.75 Å; Er has 6 Br/Cl at 2.59–2.86 Å; Te has 3 to 6 Br at 2.46–2.98 Å (uncounted ones from 3.03).
Volume 33.45 Å³/atom. Energy +0.7 meV/atom.
By those neighbours, the K polyhedra share corners with one another and form chains; the Er polyhedra share edges with one another and form chains; no two Te share an anion. All the bonds between cations and anions together form sheets.

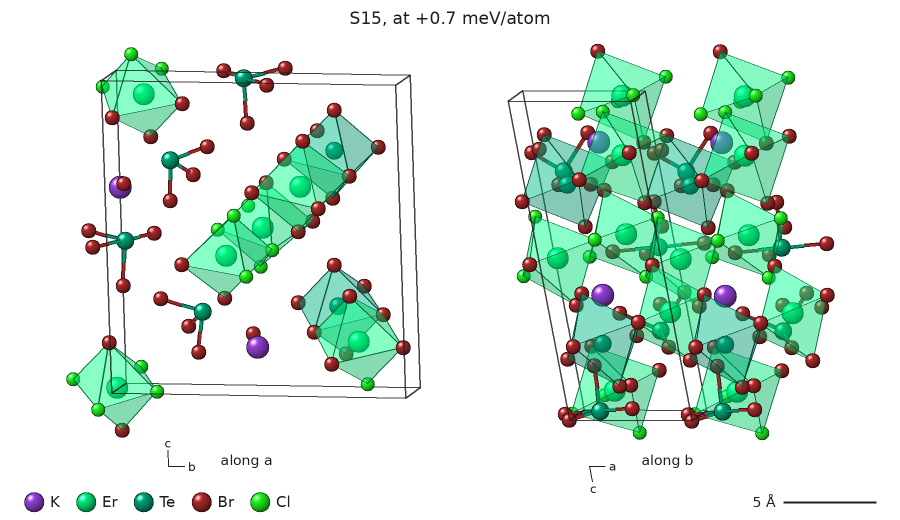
S15, at +0.7 meV/atom, seen along a (left) and along b (right), with its conventional cell outlined. Polyhedra are drawn round Er and Te where four to nine neighbours enclose it, and the bonds of K are left out.

S530, with 58 atoms in the cell that was calculated:
P1; a 6.885, b 15.829, c 18.876, α 87.8, β 83.5, γ 80.3
K 0.336 0.525 0.826
K 0.984 0.017 0.359
Er 0.761 0.124 0.852
Er 0.228 0.357 0.324
Er 0.514 0.606 0.570
Er 0.278 0.882 0.100
Er 0.766 0.963 0.012
Er 0.077 0.513 0.488
Te 0.249 0.218 0.759
Te 0.787 0.276 0.224
Te 0.866 0.729 0.737
Te 0.680 0.804 0.286
Te 0.446 0.979 0.499
Te 0.775 0.547 0.968
Br 0.696 0.132 0.208
Br 0.536 0.795 0.791
Br 0.401 0.743 0.348
Br 0.057 0.365 0.746
Br 0.032 0.901 0.224
Br 0.487 0.050 0.794
Br 0.907 0.437 0.261
Br 0.406 0.444 0.554
Br 0.063 0.038 0.056
Br 0.299 0.516 0.354
Br 0.838 0.813 0.399
Br 0.027 0.734 0.850
Br 0.960 0.285 0.101
Br 0.436 0.218 0.638
Br 0.402 0.977 0.632
Br 0.723 0.078 0.504
Br 0.122 0.442 0.963
Br 0.748 0.535 0.100
Br 0.799 0.559 0.806
Br 0.481 0.981 0.336
Br 0.968 0.138 0.714
Br 0.444 0.361 0.185
Br 0.214 0.115 0.484
Br 0.636 0.416 0.952
Br 0.418 0.639 0.969
Br 0.157 0.891 0.498
Br 0.669 0.749 0.594
Br 0.506 0.747 0.155
Br 0.027 0.209 0.902
Br 0.569 0.272 0.370
Br 0.851 0.508 0.618
Br 0.131 0.200 0.283
Br 0.531 0.285 0.821
Br 0.907 0.666 0.258
Br 0.979 0.864 0.691
Br 0.002 0.806 0.038
Cl 0.292 0.625 0.689
Cl 0.939 0.971 0.880
Cl 0.499 0.879 0.975
Cl 0.541 0.974 0.134
Cl 0.740 0.586 0.446
Cl 0.577 0.116 0.979
Cl 0.035 0.358 0.451
Cl 0.194 0.659 0.505
K has 8 Br/Cl at 3.00–3.80 Å (uncounted ones from 3.86); Er has 6 Br/Cl at 2.56–2.87 Å; Te has 3 to 6 Br at 2.45–2.99 Å (uncounted ones from 3.02).
Volume 34.73 Å³/atom. Energy +7.6 meV/atom.
By those neighbours, the K polyhedra share corners with one another and form chains; the Er polyhedra share edges with one another and form chains; no two Te share an anion. All the bonds between cations and anions together form sheets.

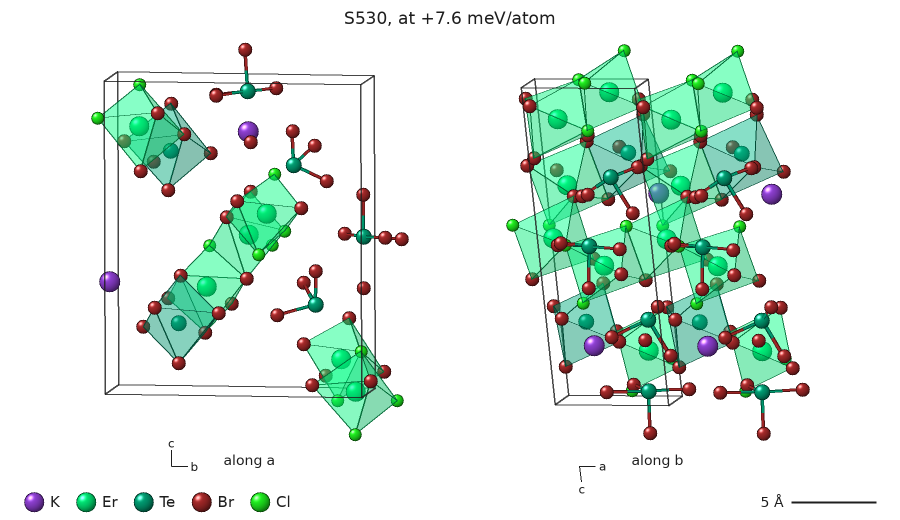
S530, at +7.6 meV/atom, seen along a (left) and along b (right), with its conventional cell outlined. Polyhedra are drawn round Er and Te where four to nine neighbours enclose it, and the bonds of K are left out.

S620, with 58 atoms in the cell that was calculated:
P1; a 6.880, b 15.262, c 19.337, α 89.1, β 82.2, γ 86.5
K 0.377 0.500 0.833
K 0.926 0.010 0.335
Er 0.796 0.126 0.839
Er 0.253 0.370 0.327
Er 0.591 0.594 0.584
Er 0.164 0.881 0.100
Er 0.701 0.965 0.006
Er 0.133 0.516 0.498
Te 0.318 0.212 0.742
Te 0.805 0.288 0.228
Te 0.956 0.705 0.748
Te 0.538 0.804 0.282
Te 0.384 0.991 0.482
Te 0.804 0.539 0.970
Br 0.677 0.141 0.214
Br 0.649 0.775 0.807
Br 0.225 0.756 0.341
Br 0.151 0.360 0.725
Br 0.523 0.044 0.775
Br 0.972 0.455 0.259
Br 0.933 0.962 0.876
Br 0.693 0.820 0.394
Br 0.123 0.707 0.857
Br 0.983 0.292 0.108
Br 0.508 0.209 0.624
Br 0.431 0.970 0.607
Br 0.692 0.093 0.470
Br 0.129 0.436 0.970
Br 0.781 0.556 0.099
Br 0.842 0.529 0.811
Br 0.396 0.988 0.321
Br 0.023 0.126 0.702
Br 0.483 0.374 0.192
Br 0.181 0.131 0.490
Br 0.633 0.401 0.972
Br 0.466 0.630 0.968
Br 0.064 0.904 0.499
Br 0.752 0.742 0.619
Br 0.382 0.747 0.152
Br 0.576 0.291 0.370
Br 0.394 0.879 0.966
Br 0.453 0.989 0.131
Br 0.124 0.209 0.285
Br 0.614 0.288 0.799
Br 0.714 0.656 0.268
Br 0.119 0.839 0.703
Br 0.567 0.133 0.967
Br 0.029 0.353 0.456
Br 0.285 0.675 0.522
Br 0.883 0.802 0.035
Cl 0.927 0.889 0.214
Cl 0.356 0.594 0.698
Cl 0.440 0.447 0.549
Cl 0.983 0.029 0.061
Cl 0.329 0.522 0.371
Cl 0.073 0.207 0.877
Cl 0.900 0.500 0.617
Cl 0.818 0.595 0.460
K has 7 or 8 Br/Cl at 2.98–3.72 Å (uncounted ones from 3.75); Er has 6 Br/Cl at 2.54–2.88 Å; Te has 3 to 6 Br at 2.45–2.97 Å (uncounted ones from 2.91, among them Cl).
Volume 34.62 Å³/atom. Energy +9.8 meV/atom.
By those neighbours, the K polyhedra share corners with one another and form isolated groups and chains; the Er polyhedra share edges with one another and form chains; no two Te share an anion. All the bonds between cations and anions together form sheets.

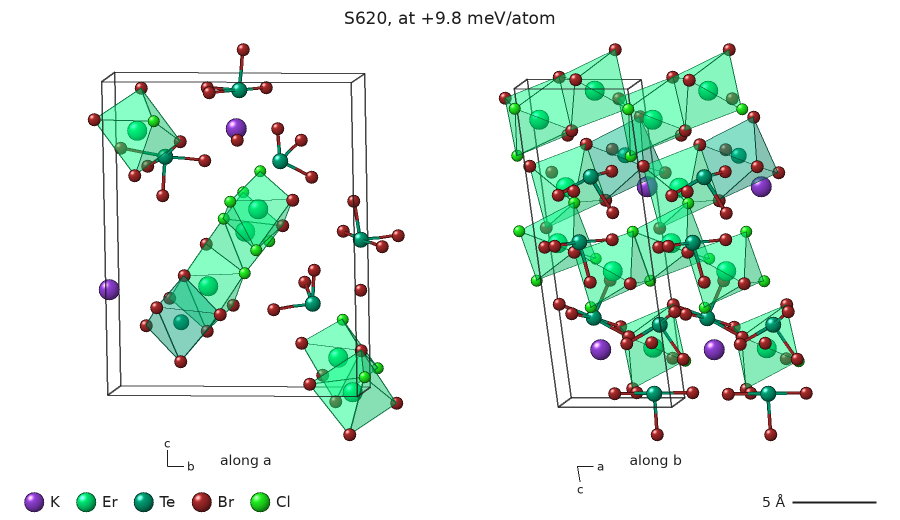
S620, at +9.8 meV/atom, seen along a (left) and along b (right), with its conventional cell outlined. Polyhedra are drawn round Er and Te where four to nine neighbours enclose it, and the bonds of K are left out.

S639, with 58 atoms in the cell that was calculated:
P1; a 11.020, b 11.388, c 17.172, α 96.8, β 93.0, γ 111.3
K 0.080 0.041 0.076
K 0.531 0.517 0.506
Er 0.760 0.269 0.037
Er 0.400 0.148 0.905
Er 0.400 0.115 0.656
Er 0.257 0.760 0.501
Er 0.902 0.662 0.376
Er 0.934 0.644 0.136
Te 0.581 0.186 0.308
Te 0.478 0.717 0.765
Te 0.499 0.612 0.066
Te 0.830 0.471 0.766
Te 0.988 0.269 0.334
Te 0.891 0.901 0.647
Br 0.885 0.128 0.970
Br 0.833 0.749 0.031
Br 0.705 0.650 0.691
Br 0.782 0.178 0.180
Br 0.656 0.266 0.645
Br 0.339 0.310 0.012
Br 0.414 0.563 0.192
Br 0.433 0.204 0.409
Br 0.618 0.799 0.893
Br 0.650 0.357 0.911
Br 0.684 0.443 0.131
Br 0.506 0.031 0.783
Br 0.583 0.844 0.110
Br 0.272 0.723 0.812
Br 0.516 0.955 0.307
Br 0.300 0.612 0.996
Br 0.422 0.171 0.194
Br 0.413 0.491 0.779
Br 0.373 0.662 0.393
Br 0.168 0.294 0.241
Br 0.325 0.618 0.604
Br 0.168 0.829 0.151
Br 0.785 0.783 0.476
Br 0.947 0.983 0.789
Br 0.968 0.663 0.861
Br 0.144 0.314 0.452
Br 0.138 0.875 0.405
Br 0.180 0.880 0.639
Br 0.014 0.546 0.265
Br 0.813 0.749 0.251
Br 0.011 0.107 0.602
Br 0.787 0.223 0.436
Br 0.934 0.327 0.809
Br 0.685 0.939 0.638
Br 0.966 0.526 0.658
Br 0.930 0.038 0.314
Cl 0.198 0.969 0.925
Cl 0.298 0.199 0.777
Cl 0.978 0.470 0.042
Cl 0.535 0.079 0.007
Cl 0.341 0.268 0.583
Cl 0.684 0.472 0.360
Cl 0.452 0.978 0.536
Cl 0.021 0.578 0.480
K has 7 Br/Cl at 3.12–3.86 Å; Er has 6 Br/Cl at 2.49–2.91 Å; Te has 3 or 4 Br at 2.44–2.95 Å (uncounted ones from 3.03, among them Cl).
Volume 34.19 Å³/atom. Energy +10.3 meV/atom.
By those neighbours, no two K share an anion; the Er polyhedra share edges with one another and form chains; the Te polyhedra share corners with one another and form isolated groups. All the bonds between cations and anions together form isolated groups and a three-dimensional network.

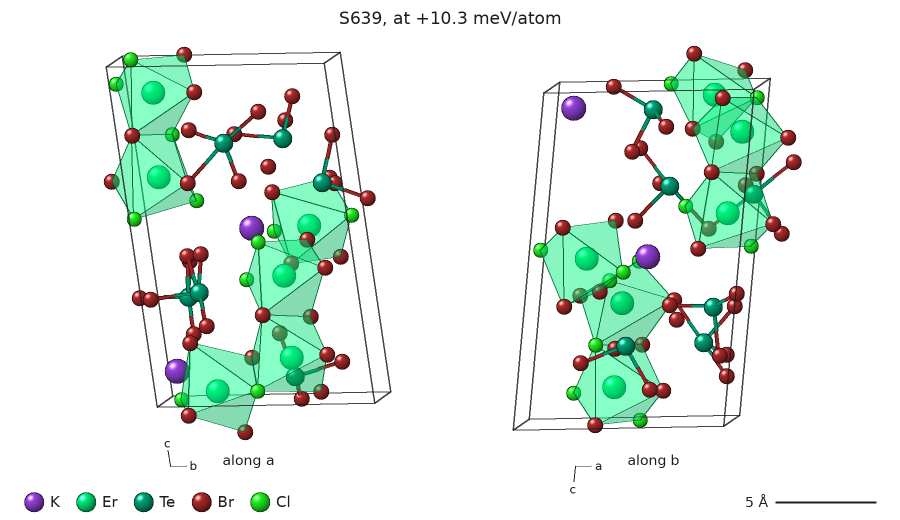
S639, at +10.3 meV/atom, seen along a (left) and along b (right), with its conventional cell outlined. Polyhedra are drawn round Er, and the bonds of K are left out.

S1022, with 29 atoms in the cell that was calculated:
P1; a 10.187, b 11.349, c 11.404, α 110.8, β 107.5, γ 107.6
K 0.886 0.969 0.974
Er 0.209 0.262 0.513
Er 0.696 0.482 0.741
Er 0.947 0.248 0.737
Te 0.410 0.947 0.703
Te 0.718 0.306 0.253
Te 0.464 0.752 0.055
Br 0.144 0.044 0.275
Br 0.104 0.224 0.953
Br 0.590 0.004 0.005
Br 0.045 0.343 0.348
Br 0.702 0.005 0.666
Br 0.692 0.658 0.977
Br 0.293 0.849 0.118
Br 0.180 0.895 0.746
Br 0.444 0.262 0.163
Br 0.446 0.260 0.723
Br 0.185 0.459 0.738
Br 0.720 0.270 0.534
Br 0.396 0.570 0.126
Br 0.825 0.557 0.426
Br 0.261 0.869 0.452
Br 0.698 0.919 0.281
Br 0.409 0.718 0.652
Br 0.766 0.362 0.076
Cl 0.873 0.704 0.761
Cl 0.921 0.459 0.905
Cl 0.013 0.088 0.555
Cl 0.458 0.444 0.533
K has 6 Br/Cl at 3.06–3.68 Å; Er has 6 Br/Cl at 2.50–2.88 Å; Te has 3 Br at 2.45–2.48 Å.
Volume 36.01 Å³/atom. Energy +13.8 meV/atom.
By those neighbours, no two K share an anion; the Er polyhedra share edges with one another and form chains; no two Te share an anion. All the bonds between cations and anions together form isolated groups and a three-dimensional network.

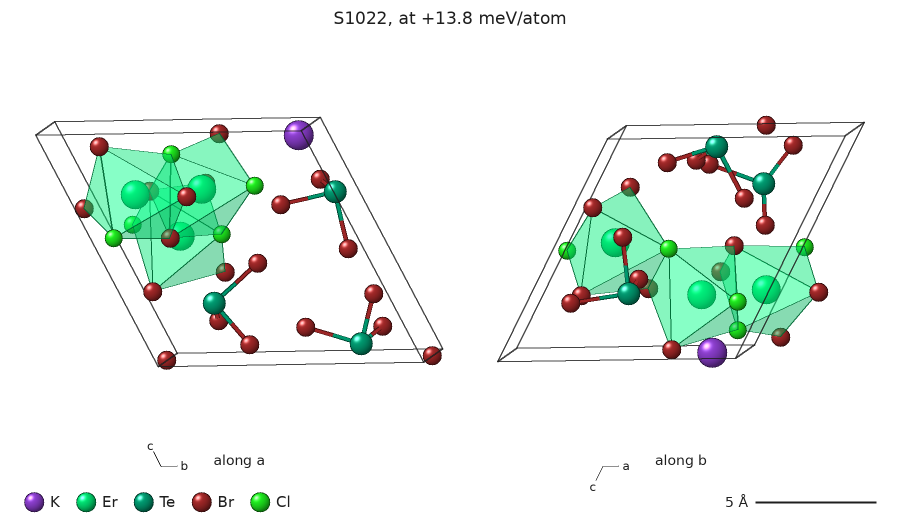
S1022, at +13.8 meV/atom, seen along a (left) and along b (right), with its conventional cell outlined. Polyhedra are drawn round Er, and the bonds of K are left out.

The lowest state's formation energy from the elements is -1.234 eV per atom. It lies at +45.0 meV/atom against the lowest mixture of the competing phases that were tried. At 0 K in this potential, KEr3Te3Br18Cl4 is unstable against decomposition into ErBr3, K2ErBr5, KEr2Cl7 and TeBr4. In this potential, at 100 K KEr3Te3Br18Cl4 is unstable, and would split into ErBr3, K2ErBr5, KEr2Cl7 and TeBr4; at 200, 300, 450 and 600 K it is unstable, and would split into ErBr3, K2TeBr6, KEr2Cl7 and TeBr4; at 750 K it is unstable, and would split into ErBr3, K2TeBr6, KEr2Cl7 and TeBr4 gas; at 900 K it is unstable, and would split into ErBr3, K2ErBr5, KEr2Cl7 and TeBr4 gas.
